# The orderings of Al3Co2Cu9B2P2Cl36 on framework F2

The nominal charges in Al3Co2Cu9B2P2Cl36 are Al +3, Co +3, Cu +1, B +3, P +3 and Cl -1. This lists ways in which its elements can be arranged on one framework, each relaxed, atoms and cell together. These energies come from a learned interatomic potential, not from DFT, and are for static structures at zero pressure.

Framework F2 was taken from state S109. In its cell of 54 atoms, B, Al, P and Co share sites, which gives 7560 arrangements. With the shared sites taken as alike it has space group P1, and 1 symmetry operations map the cell on itself. 641 distinct ones were relaxed. A lattice cluster expansion proposed most of them, by importance sampling, but every energy is the potential's own. In 168 the atoms left the framework as they relaxed.

The mean cell, in Å and degrees: a 11.707, b 11.619, c 12.218, α 64.6, β 66.8, γ 67.1
Its other atoms, in fractional coordinates:
Cu 0.068 0.959 0.816
Cu 0.044 0.478 0.980
Cu 0.674 0.145 0.650
Cu 0.231 0.392 0.533
Cu 0.560 0.687 0.880
Cu 0.724 0.367 0.792
Cu 0.882 0.606 0.625
Cu 0.008 0.271 0.620
Cu 0.135 0.474 0.283
Cl 0.974 0.411 0.211
Cl 0.205 0.081 0.286
Cl 0.379 0.154 0.016
Cl 0.130 0.069 0.076
Cl 0.164 0.755 0.979
Cl 0.312 0.444 0.113
Cl 0.484 0.612 0.798
Cl 0.189 0.518 0.856
Cl 0.243 0.231 0.742
Cl 0.427 0.909 0.884
Cl 0.579 0.051 0.580
Cl 0.316 0.956 0.645
Cl 0.387 0.645 0.539
Cl 0.533 0.347 0.682
Cl 0.686 0.521 0.378
Cl 0.448 0.400 0.438
Cl 0.499 0.111 0.299
Cl 0.658 0.801 0.449
Cl 0.801 0.974 0.145
Cl 0.553 0.850 0.205
Cl 0.600 0.549 0.081
Cl 0.766 0.247 0.241
Cl 0.904 0.400 0.936
Cl 0.641 0.305 0.990
Cl 0.703 0.018 0.841
Cl 0.851 0.722 0.997
Cl 0.769 0.742 0.747
Cl 0.010 0.870 0.699
Cl 0.824 0.460 0.625
Cl 0.953 0.145 0.814
Cl 0.172 0.288 0.455
Cl 0.868 0.198 0.499
Cl 0.956 0.902 0.409
Cl 0.098 0.590 0.562
Cl 0.273 0.729 0.256
Cl 0.993 0.654 0.311
The shared sites:
1 0.498 0.479 0.521
2 0.088 0.732 0.374
3 0.281 0.579 0.939
4 0.397 0.040 0.707
5 0.835 0.842 0.819
6 0.215 0.139 0.114
7 0.628 0.934 0.272
8 0.719 0.382 0.051
9 0.816 0.340 0.336

Each line gives the elements on the shared sites in that order, the space group before relaxing if it isn't P1, the number of arrangements that symmetry makes the same as this one, the relaxed volume in Å³/atom, and the energy in meV per atom above the lowest state of Al3Co2Cu9B2P2Cl36 that the search found. These are the 100 lowest of the 641, in no order.

B Al B Al Co P P Al Co, ×1, 24.12, +16.6
B Al Al Al P B P Co Co, ×1, 24.64, +18.8
B Al Al Al Co P P Co B, ×1, 24.46, +16.1
Al Al B Al Co P P B Co, ×1, 24.29, +22.4
Al Al Al B B P P Co Co, ×1, 24.20, +12.7
Al B Al Al B P P Co Co, ×1, 24.07, +11.8
Al P Al B Al B P Co Co, ×1, 24.34, +11.9
Co Al Al B B P P Al Co, ×1, 23.95, +23.6
B Al Al B Al P P Co Co, ×1, 24.16, +11.4
Co P Al Al B B P Co Al, ×1, 24.28, +23.1
B B Al Al Al P P Co Co, ×1, 24.03, +5.3
P Al Co Al Co B P Al B, ×1, 25.03, +20.7
P Al Al Co B B P Al Co, ×1, 24.30, +21.3
P Al Al B Co B P Co Al, ×1, 24.26, +19.9
B Al Al Co Co B P Al P, ×1, 25.17, +22.4
B Al B Co Al P P Al Co, ×1, 24.42, +19.4
P B Al Al Co B P Co Al, ×1, 24.55, +18.3
Al P B Al Co B P Al Co, ×1, 24.14, +18.0
B Al P Al Co B P Al Co, ×1, 24.79, +20.1
Al Al B Co Al P P B Co, ×1, 24.75, +22.5
B Al Al Co Al P P Co B, ×1, 24.74, +21.5
Al P Co Al B B P Al Co, ×1, 24.75, +22.0
B Al B Al Al P P Co Co, ×1, 24.14, +11.7
P Al Al Al B B P Co Co, ×1, 24.27, +18.2
Co B B Al Al P P Co Al, ×1, 24.25, +22.5
B B Al Co Al P P Al Co, ×1, 24.40, +17.4
Al P Al B Co B P Al Co, ×1, 24.37, +16.4
B P Al Al Co B P Co Al, ×1, 24.69, +17.2
Al Al P Al B B P Co Co, ×1, 24.10, +15.5
P Al B Al Co B P Co Al, ×1, 24.30, +20.1
B B Co Al Al P P Co Al, ×1, 24.78, +22.8
Al B Co B Al P P Al Co, ×1, 24.13, +23.0
P Al Co Al Al B P Co B, ×1, 24.54, +23.3
Al B Al Al Co P P B Co, ×1, 24.10, +18.4
Co P B Al Al B P Al Co, ×1, 24.06, +21.4
Al Al B Al B P P Co Co, ×1, 24.15, +13.5
Al Al Al B Co P P B Co, ×1, 23.99, +18.8
B Al Al B Co P P Al Co, ×1, 24.03, +15.7
Co B P Al Al B P Co Al, ×1, 24.60, +23.6
B P Co Al Al B P Al Co, ×1, 24.79, +22.0
B B Al Al Co P P Al Co, ×1, 24.08, +14.9
B Al P Al Al B P Co Co, ×1, 24.25, +14.9
B Al Co Al B P P Al Co, ×1, 24.07, +21.8
Al B Al Co B P P Al Co, ×1, 24.27, +19.9
B Al Al Co B P P Co Al, ×1, 24.79, +22.9
B Al Al Co Co P P Al B, ×1, 24.93, +22.5
Co Al Al Al B P P Co B, ×1, 23.91, +22.4
B Co Al Al B P P Co Al, ×1, 25.00, +23.7
Al P B Al Al B P Co Co, ×1, 24.18, +12.6
B B Co Al Al P P Al Co, ×1, 24.09, +21.7
B Al Co B Al P P Al Co, ×1, 24.17, +22.9
B B Al Co Al P P Co Al, ×1, 24.81, +22.2
B P Al Al Co B P Al Co, ×1, 24.40, +16.4
Co B Al Al Al P P Co B, ×1, 23.96, +21.3
Al P Al Al Co B P B Co, ×1, 24.29, +17.8
B Al Al Co Al P P B Co, ×1, 24.56, +18.4
P Al Al Al Co B P Co B, ×1, 24.26, +15.8
Al Al B B Al P P Co Co, ×1, 24.13, +13.7
Al B B Al Al P P Co Co, ×1, 24.14, +13.1
Al P Al Co B B P Al Co, ×1, 24.51, +19.5
P B Al Al Al B P Co Co, ×1, 24.28, +18.3
P Al Al B Al B P Co Co, ×1, 24.36, +18.8
Al Al Al Co B P P B Co, ×1, 24.52, +21.3
Co Al B Al B P P Co Al, ×1, 24.20, +23.1
B Al Al Co B P P Al Co, ×1, 24.30, +19.4
Al B Co Al B P P Al Co, ×1, 24.08, +22.7
Al B P Al Al B P Co Co, ×1, 24.25, +15.0
B Al Co Al Co P P Al B, ×1, 25.01, +22.0
Al Al P B Al B P Co Co, ×1, 24.25, +15.9
B P Al Co Al B P Al Co, ×1, 24.50, +18.2
Al B Al B Co P P Al Co, ×1, 24.13, +17.3
B B Al Al Co P P Co Al, ×1, 24.78, +18.5
B Al Al B Co P P Co Al, ×1, 24.67, +18.8
Al Al B Al P B P Co Co, ×1, 24.44, +17.4
P Al B Co Al B P Al Co, ×1, 24.57, +22.7
Al P Co B Al B P Al Co, ×1, 24.69, +21.1
Al Al B Al Co P P Co B, ×1, 24.20, +22.6
B Al Al Al Co P P B Co, ×1, 24.00, +16.8
Al P Al Co Al B P B Co, ×1, 24.34, +17.7
P Al B Al Al B P Co Co, ×1, 24.29, +19.2
Co Al Al B B P P Co Al, ×1, 24.00, +21.8
Co B Al Al B P P Co Al, ×1, 24.07, +22.8
B P Al Al Al B P Co Co, ×1, 24.53, +12.8
B Al Al Al B P P Co Co, ×1, 24.15, +10.8
B Al B Al Co P P Co Al, ×1, 24.43, +22.2
Al Al B B Co P P Al Co, ×1, 24.01, +18.7
P B Co Al Al B P Co Al, ×1, 24.80, +23.5
Al Al Al B P B P Co Co, ×1, 24.49, +18.2
Al B Al Al P B P Co Co, ×1, 24.43, +18.1
Co P Al Al Al B P B Co, ×1, 24.22, +21.3
P B Al Co Al B P Al Co, ×1, 24.48, +21.2
Al B B Al Co P P Al Co, ×1, 24.21, +18.3
Al P Al Al B B P Co Co, ×1, 24.48, +13.3
B Al Co Al Al P P Co B, ×1, 24.59, +21.2
P B Al Al Co B P Al Co, ×1, 24.36, +22.9
Co Al B Al Al P P Co B, ×1, 24.03, +21.4
B Al B Co Al P P Co Al, ×1, 24.99, +23.1
P Al Al Co B B P Co Al, ×1, 24.46, +23.0
Co P Al Al B B P Al Co, ×1, 24.27, +21.7
Al B Al B Al P P Co Co, ×1, 24.19, +12.5

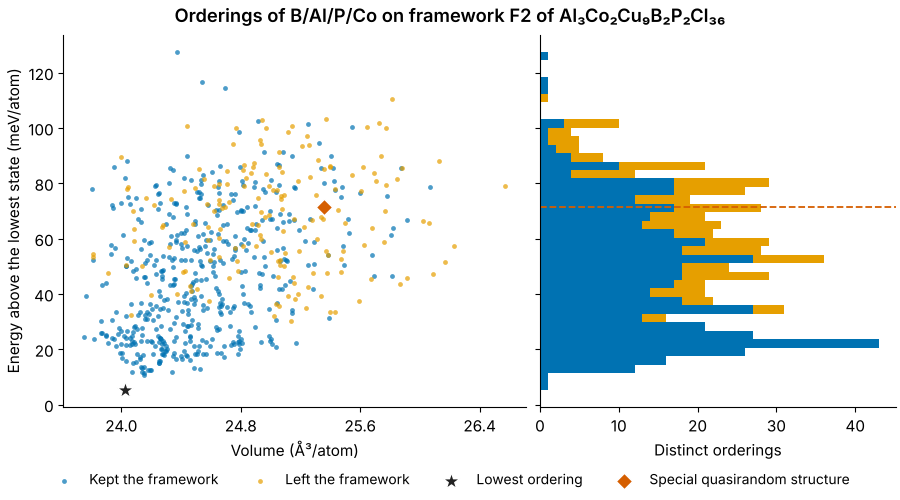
A sample of 641 orderings of B/Al/P/Co in the 54-atom cell of framework F2, weighted towards low energies, lies from +5.3 to +127.6 meV/atom once relaxed. The special quasirandom structure lies at +71.2. In 168 the atoms left the framework.
